# The search for the structures of Y2V4Cu3O16

The nominal charges in Y2V4Cu3O16 are Y +3, V +5, Cu +2 and O -2. A search relaxed 27174 starts, in cells of up to 50 atoms, and found 3288 distinct states, numbered from the lowest. These energies come from a learned interatomic potential, not from DFT, and are for static structures at zero pressure. They are in meV per atom above the lowest state. A structure is given by its space group, its conventional cell in Å and degrees, and one atom of each site, with its Wyckoff position and fractional coordinates. Wave vectors and meshes refer to the primitive cell that was calculated, which isn't always the one printed. An atom's neighbours are those within 1.2 times the distance of its nearest, with each distance scaled by the two atoms' covalent radii, and any within the sum of those radii.

## The course of the search

Of the states, 8 lie within 5 meV/atom of the lowest, 13 within 10, 60 within 25, 345 within 50 and 1836 within 100. After the first search, 3 more lineages each began from starts of their own, and then all were merged. Before the merger the first search ended at 0.0 meV/atom, and the others at +1.0, +60.5 and +46.9. No start reached the lowest state directly: it came from changing or reordering another. Within 50 meV/atom of it, starts reached 345 states, 197 of them only once and 26 twice. By the Chao1 estimate about 715 more in that range were missed.

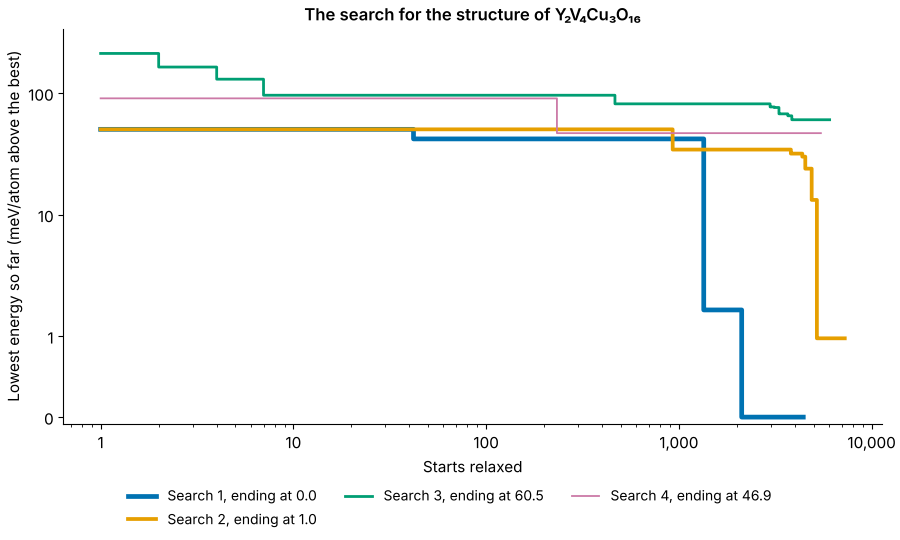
The lowest energy against the number of starts in 4 independent searches, which ended at 0.0, 1.0, 60.5 and 46.9 meV/atom above the lowest state. They were then merged, and 3,960 more starts, not shown, found nothing lower. The energy axis is linear up to 1 meV/atom and logarithmic above.

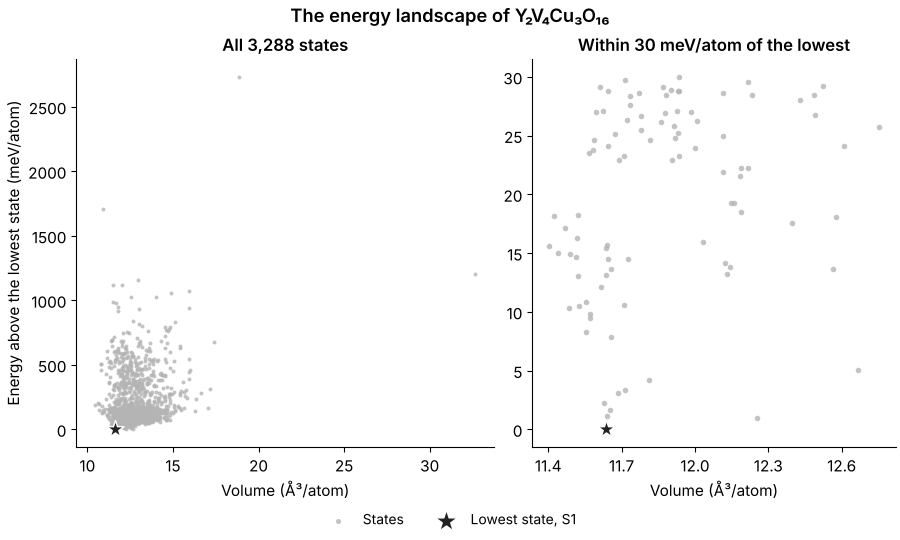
The energy and volume of the 3,288 states that the search relaxed fully, of which 93 lie within 30 meV/atom of the lowest. The lowest, S1, has space group P-1 and 11.64 Å³/atom. Only the lower starts were followed to the end, so high states are under-counted.

## The low-lying structures

S1, with 25 atoms in the cell that was calculated:
P-1; a 5.115, b 6.501, c 9.922, α 100.2, β 100.5, γ 111.5
Y 2i 0.375 0.225 0.058
V 2i 0.090 0.834 0.695
V 2i 0.831 0.299 0.821
Cu 2i 0.279 0.362 0.648
Cu 1f 0.500 0.000 0.500
O 2i 0.708 0.331 0.284
O 2i 0.712 0.938 0.371
O 2i 0.976 0.063 0.146
O 2i 0.809 0.571 0.080
O 2i 0.847 0.181 0.654
O 2i 0.330 0.517 0.206
O 2i 0.212 0.326 0.433
O 2i 0.628 0.117 0.907
Y has 8 O at 2.29–2.46 Å; V has 4 O at 1.64–1.77 Å; Cu has 4 or 5 O at 1.90–2.11 Å.
Volume 11.64 Å³/atom. Energy 0.0 meV/atom.
By those neighbours, the Y polyhedra share edges with one another and form sheets; no two V share an anion; the Cu polyhedra share corners with one another and form chains. All the bonds between cations and anions together form a three-dimensional network.

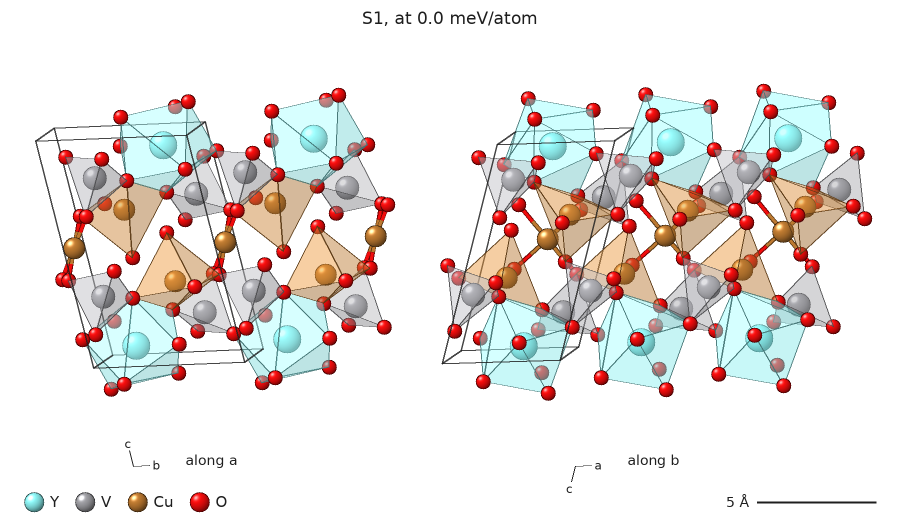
S1, at 0.0 meV/atom, seen along a (left) and along b (right), with its conventional cell outlined. Polyhedra are drawn round Y, V and Cu where four to nine neighbours enclose it.

S2, with 25 atoms in the cell that was calculated:
P-1; a 5.666, b 6.212, c 9.219, α 91.9, β 97.3, γ 107.4
Y 2i 0.711 0.313 0.069
V 2i 0.474 0.442 0.678
V 2i 0.883 0.077 0.811
Cu 1f 0.500 0.000 0.500
Cu 1g 0.000 0.500 0.500
Cu 1b 0.000 0.000 0.500
O 2i 0.737 0.557 0.604
O 2i 0.330 0.158 0.612
O 2i 0.458 0.545 0.136
O 2i 0.941 0.092 0.165
O 2i 0.264 0.601 0.668
O 2i 0.818 0.120 0.620
O 2i 0.616 0.981 0.885
O 2i 0.012 0.335 0.907
Y has 8 O at 2.26–2.50 Å; V has 4 O at 1.65–1.80 Å; Cu has 4 O at 1.88–1.98 Å.
Volume 12.26 Å³/atom. Energy +1.0 meV/atom.
By those neighbours, the Y polyhedra share edges with one another and form sheets; no two V share an anion; the Cu polyhedra share edges with one another and form isolated groups and chains. All the bonds between cations and anions together form a three-dimensional network.

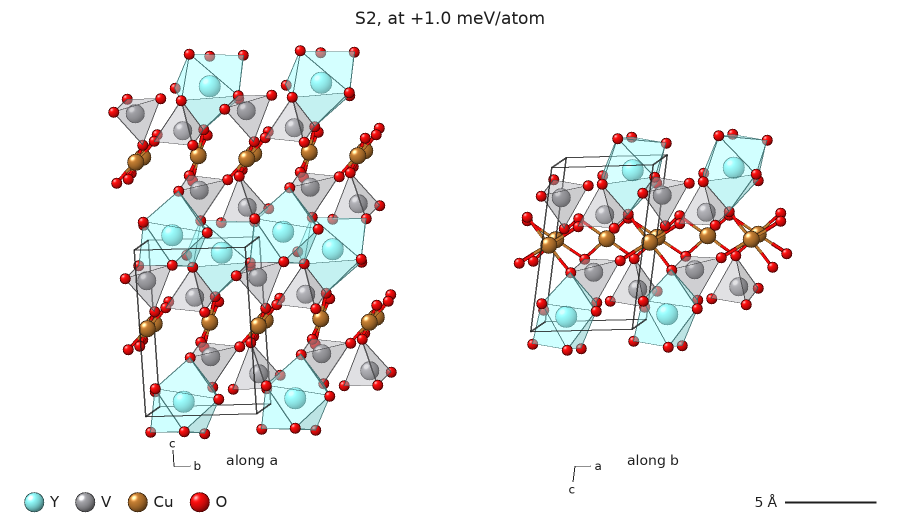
S2, at +1.0 meV/atom, seen along a (left) and along b (right), with its conventional cell outlined. Polyhedra are drawn round Y and V.

S3, with 50 atoms in the cell that was calculated:
P1; a 5.122, b 6.507, c 18.878, α 86.2, β 87.5, γ 68.0
Y 0.604 0.547 0.720
Y 0.911 0.940 0.778
Y 0.096 0.058 0.220
Y 0.397 0.453 0.279
V 0.504 0.754 0.902
V 0.011 0.733 0.597
V 0.179 0.351 0.839
V 0.334 0.135 0.660
V 0.990 0.267 0.403
V 0.515 0.248 0.097
V 0.667 0.865 0.340
V 0.810 0.643 0.161
Cu 0.713 0.201 0.927
Cu 0.502 0.999 0.500
Cu 0.794 0.289 0.573
Cu 0.203 0.715 0.425
Cu 0.012 0.476 0.001
Cu 0.115 0.848 0.056
O 0.819 0.559 0.608
O 0.779 0.997 0.564
O 0.158 0.755 0.677
O 0.025 0.215 0.710
O 0.276 0.382 0.923
O 0.726 0.493 0.937
O 0.482 0.331 0.647
O 0.248 0.639 0.534
O 0.359 0.732 0.823
O 0.488 0.273 0.789
O 0.234 0.101 0.577
O 0.754 0.361 0.467
O 0.931 0.581 0.797
O 0.581 0.907 0.703
O 0.696 0.927 0.892
O 0.026 0.159 0.851
O 0.318 0.091 0.109
O 0.293 0.504 0.059
O 0.646 0.272 0.178
O 0.496 0.726 0.209
O 0.771 0.896 0.423
O 0.225 0.003 0.436
O 0.955 0.845 0.148
O 0.781 0.127 0.034
O 0.843 0.241 0.324
O 0.973 0.788 0.290
O 0.755 0.583 0.079
O 0.255 0.861 0.963
O 0.419 0.092 0.297
O 0.061 0.423 0.207
O 0.180 0.443 0.392
O 0.522 0.668 0.353
Y has 8 O at 2.29–2.44 Å; V has 4 O at 1.64–1.78 Å; Cu has 4 or 5 O at 1.87–2.13 Å.
Volume 11.64 Å³/atom. Energy +1.2 meV/atom.
By those neighbours, the Y polyhedra share edges with one another and form sheets; no two V share an anion; the Cu polyhedra share corners with one another and form chains and sheets. All the bonds between cations and anions together form a three-dimensional network.

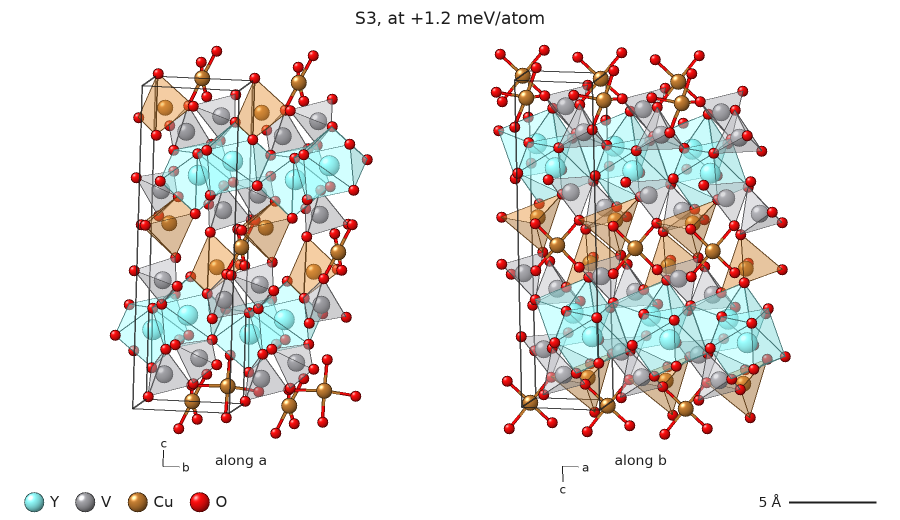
S3, at +1.2 meV/atom, seen along a (left) and along b (right), with its conventional cell outlined. Polyhedra are drawn round Y, V and Cu where four to nine neighbours enclose it.

S4, with 25 atoms in the cell that was calculated:
P1; a 5.128, b 6.520, c 9.887, α 99.3, β 99.9, γ 112.5
Y 0.677 0.266 0.477
Y 0.917 0.811 0.359
V 0.378 0.882 0.114
V 0.201 0.199 0.724
V 0.147 0.340 0.242
V 0.466 0.735 0.599
Cu 0.740 0.440 0.031
Cu 0.789 0.016 0.922
Cu 0.017 0.670 0.772
O 0.002 0.363 0.704
O 0.010 0.970 0.794
O 0.269 0.097 0.567
O 0.110 0.609 0.498
O 0.123 0.201 0.079
O 0.566 0.101 0.039
O 0.628 0.554 0.623
O 0.511 0.364 0.846
O 0.327 0.985 0.276
O 0.509 0.471 0.339
O 0.448 0.845 0.767
O 0.051 0.701 0.989
O 0.940 0.163 0.332
O 0.672 0.924 0.515
O 0.586 0.737 0.139
O 0.988 0.528 0.215
Y has 8 O at 2.30–2.43 Å; V has 4 O at 1.66–1.76 Å; Cu has 4 or 5 O at 1.87–2.08 Å.
Volume 11.65 Å³/atom. Energy +1.6 meV/atom.
By those neighbours, the Y polyhedra share edges with one another and form sheets; no two V share an anion; the Cu polyhedra share corners with one another and form sheets. All the bonds between cations and anions together form a three-dimensional network.

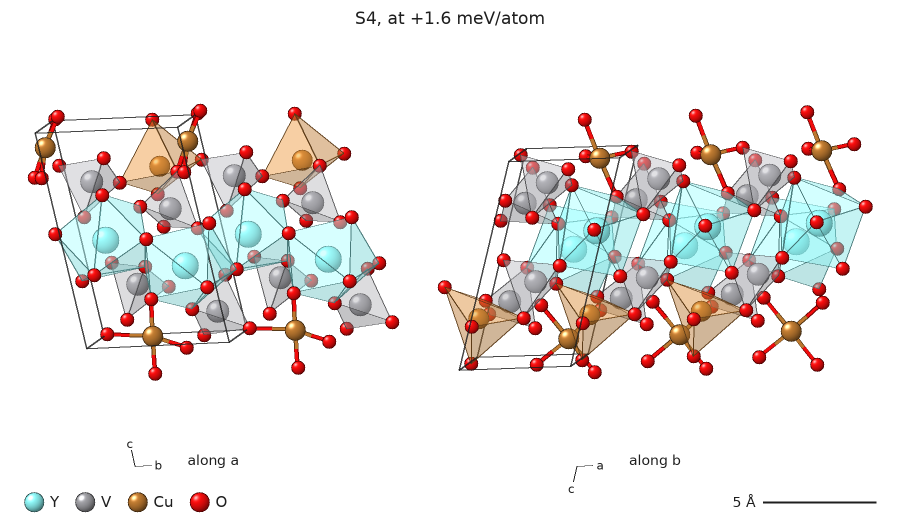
S4, at +1.6 meV/atom, seen along a (left) and along b (right), with its conventional cell outlined. Polyhedra are drawn round Y, V and Cu where four to nine neighbours enclose it.

S5, with 50 atoms in the cell that was calculated:
P-1; a 5.129, b 9.875, c 12.035, α 75.6, β 89.2, γ 80.2
Y 2i 0.763 0.941 0.615
Y 2i 0.732 0.059 0.888
V 2i 0.178 0.306 0.922
V 2i 0.339 0.696 0.582
V 2i 0.179 0.178 0.652
V 2i 0.301 0.821 0.849
Cu 2i 0.594 0.354 0.683
Cu 1g 0.000 0.500 0.500
Cu 2i 0.768 0.614 0.796
Cu 1e 0.500 0.500 0.000
O 2i 0.047 0.573 0.163
O 2i 0.249 0.657 0.915
O 2i 0.448 0.854 0.525
O 2i 0.004 0.919 0.787
O 2i 0.248 0.346 0.593
O 2i 0.741 0.378 0.529
O 2i 0.550 0.795 0.753
O 2i 0.575 0.568 0.670
O 2i 0.064 0.145 0.968
O 2i 0.470 0.079 0.718
O 2i 0.057 0.721 0.654
O 2i 0.073 0.090 0.560
O 2i 0.426 0.906 0.941
O 2i 0.459 0.287 0.839
O 2i 0.919 0.204 0.739
O 2i 0.249 0.375 0.036
Y has 8 O at 2.29–2.41 Å; V has 4 O at 1.66–1.76 Å; Cu has 4 or 5 O at 1.87–2.12 Å.
Volume 11.63 Å³/atom. Energy +2.2 meV/atom.
By those neighbours, the Y polyhedra share edges with one another and form sheets; no two V share an anion; the Cu polyhedra share corners with one another and form sheets. All the bonds between cations and anions together form a three-dimensional network.

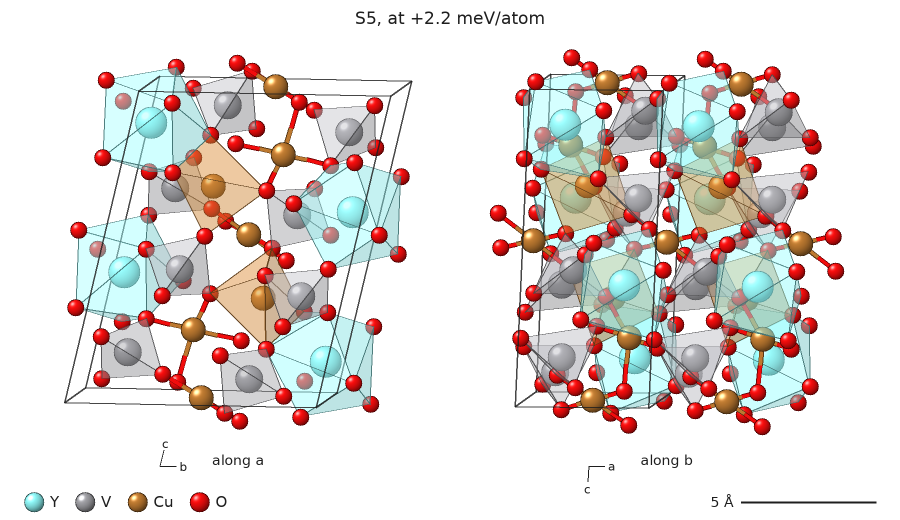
S5, at +2.2 meV/atom, seen along a (left) and along b (right), with its conventional cell outlined. Polyhedra are drawn round Y, V and Cu where four to nine neighbours enclose it.

S6, with 50 atoms in the cell that was calculated:
P-1; a 5.120, b 6.529, c 18.957, α 86.0, β 87.5, γ 67.6
Y 2i 0.606 0.544 0.719
Y 2i 0.905 0.940 0.778
V 2i 0.488 0.748 0.902
V 2i 0.010 0.732 0.597
V 2i 0.190 0.352 0.838
V 2i 0.333 0.134 0.659
Cu 2i 0.873 0.157 0.941
Cu 1f 0.500 0.000 0.500
Cu 2i 0.795 0.287 0.574
Cu 1c 0.000 0.500 0.000
O 2i 0.820 0.557 0.607
O 2i 0.776 0.997 0.564
O 2i 0.157 0.755 0.676
O 2i 0.026 0.211 0.709
O 2i 0.250 0.402 0.920
O 2i 0.708 0.495 0.941
O 2i 0.479 0.330 0.647
O 2i 0.248 0.639 0.534
O 2i 0.357 0.723 0.822
O 2i 0.503 0.271 0.789
O 2i 0.230 0.103 0.576
O 2i 0.938 0.576 0.794
O 2i 0.580 0.905 0.703
O 2i 0.679 0.907 0.889
O 2i 0.038 0.155 0.849
O 2i 0.790 0.127 0.038
Y has 8 O at 2.30–2.42 Å; V has 4 O at 1.64–1.77 Å; Cu has 4 or 5 O at 1.89–2.09 Å.
Volume 11.69 Å³/atom. Energy +3.1 meV/atom.
By those neighbours, the Y polyhedra share edges with one another and form sheets; no two V share an anion; the Cu polyhedra share corners and edges with one another and form chains. All the bonds between cations and anions together form a three-dimensional network.

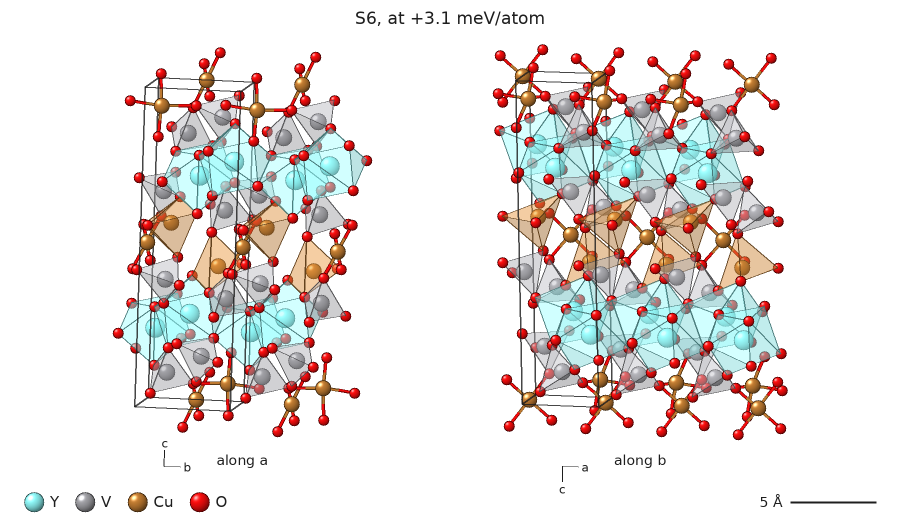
S6, at +3.1 meV/atom, seen along a (left) and along b (right), with its conventional cell outlined. Polyhedra are drawn round Y, V and Cu where four to nine neighbours enclose it.

S7, with 50 atoms in the cell that was calculated:
P1; a 5.133, b 6.552, c 18.980, α 85.6, β 87.7, γ 67.0
Y 0.598 0.548 0.720
Y 0.897 0.944 0.778
Y 0.101 0.052 0.221
Y 0.393 0.451 0.281
V 0.482 0.749 0.901
V 0.997 0.740 0.597
V 0.185 0.354 0.837
V 0.325 0.143 0.659
V 0.978 0.254 0.402
V 0.515 0.249 0.098
V 0.684 0.861 0.339
V 0.811 0.642 0.162
Cu 0.872 0.159 0.941
Cu 0.486 0.024 0.498
Cu 0.786 0.296 0.572
Cu 0.384 0.656 0.444
Cu 0.998 0.498 0.000
Cu 0.123 0.838 0.058
O 0.807 0.568 0.607
O 0.772 0.005 0.563
O 0.144 0.762 0.676
O 0.018 0.217 0.709
O 0.246 0.401 0.920
O 0.705 0.495 0.940
O 0.476 0.334 0.648
O 0.245 0.638 0.536
O 0.350 0.725 0.821
O 0.496 0.274 0.789
O 0.224 0.116 0.576
O 0.713 0.373 0.465
O 0.932 0.580 0.793
O 0.573 0.909 0.702
O 0.672 0.908 0.888
O 0.032 0.158 0.849
O 0.326 0.090 0.111
O 0.291 0.503 0.058
O 0.645 0.275 0.178
O 0.502 0.721 0.211
O 0.743 0.917 0.421
O 0.205 0.997 0.440
O 0.962 0.840 0.150
O 0.793 0.125 0.038
O 0.847 0.231 0.322
O 0.996 0.782 0.291
O 0.749 0.596 0.079
O 0.206 0.872 0.961
O 0.432 0.083 0.294
O 0.065 0.418 0.206
O 0.173 0.411 0.390
O 0.541 0.660 0.352
Y has 8 O at 2.30–2.42 Å; V has 4 O at 1.66–1.77 Å; Cu has 4 or 5 O at 1.88–2.09 Å.
Volume 11.71 Å³/atom. Energy +3.4 meV/atom.
By those neighbours, the Y polyhedra share edges with one another and form sheets; no two V share an anion; the Cu polyhedra share corners and edges with one another and form chains and sheets. All the bonds between cations and anions together form a three-dimensional network.

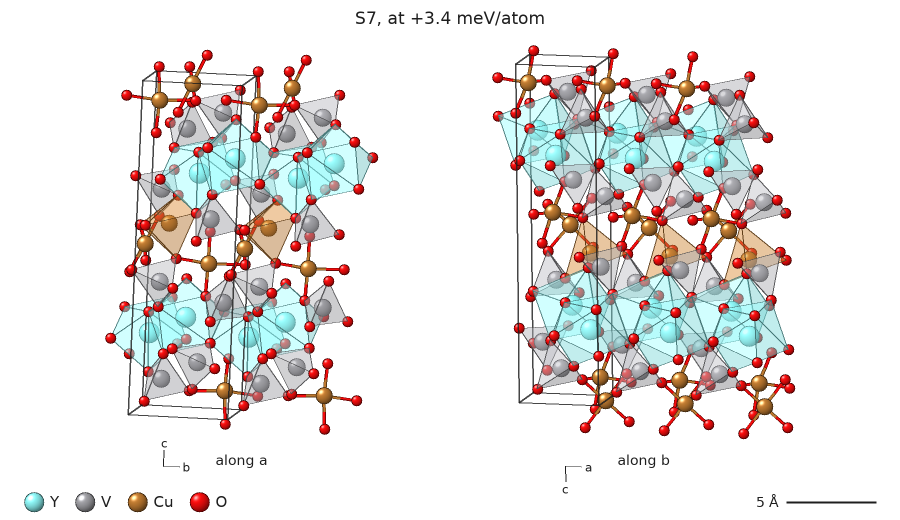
S7, at +3.4 meV/atom, seen along a (left) and along b (right), with its conventional cell outlined. Polyhedra are drawn round Y, V and Cu where four to nine neighbours enclose it.

S8, with 25 atoms in the cell that was calculated:
P-1; a 5.143, b 6.544, c 9.900, α 73.8, β 80.5, γ 67.7
Y 2i 0.344 0.771 0.059
V 2i 0.268 0.152 0.698
V 2i 0.957 0.695 0.823
Cu 2i 0.457 0.606 0.617
Cu 1b 0.000 0.000 0.500
O 2i 0.703 0.063 0.382
O 2i 0.151 0.178 0.342
O 2i 0.577 0.952 0.144
O 2i 0.276 0.431 0.080
O 2i 0.697 0.489 0.200
O 2i 0.575 0.666 0.423
O 2i 0.077 0.704 0.276
O 2i 0.983 0.877 0.912
Y has 8 O at 2.32–2.40 Å; V has 4 O at 1.68–1.76 Å; Cu has 4 O at 1.89–2.01 Å.
Volume 11.81 Å³/atom. Energy +4.2 meV/atom.
By those neighbours, the Y polyhedra share edges with one another and form sheets; no two V share an anion; the Cu polyhedra share corners and edges with one another and form chains. All the bonds between cations and anions together form a three-dimensional network.

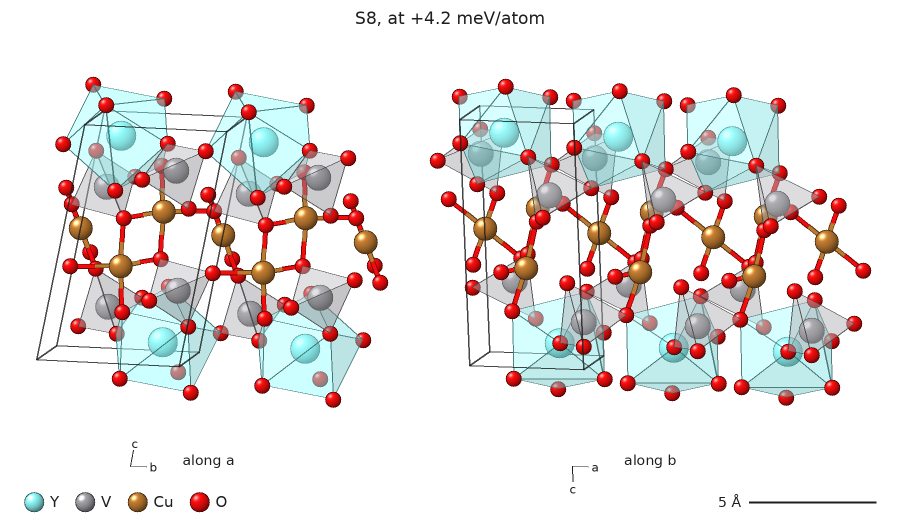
S8, at +4.2 meV/atom, seen along a (left) and along b (right), with its conventional cell outlined. Polyhedra are drawn round Y and V.

S9, with 25 atoms in the cell that was calculated:
P-1; a 5.630, b 6.295, c 9.890, α 71.7, β 81.7, γ 72.4
Y 2i 0.203 0.721 0.442
V 2i 0.996 0.353 0.818
V 2i 0.408 0.821 0.687
Cu 2i 0.237 0.116 0.129
Cu 1e 0.500 0.500 0.000
O 2i 0.289 0.710 0.852
O 2i 0.235 0.192 0.923
O 2i 0.213 0.429 0.115
O 2i 0.930 0.541 0.360
O 2i 0.390 0.017 0.313
O 2i 0.815 0.183 0.810
O 2i 0.158 0.984 0.589
O 2i 0.525 0.611 0.596
Y has 8 O at 2.29–2.51 Å; V has 4 O at 1.68–1.75 Å; Cu has 4 O at 1.89–1.97 Å.
Volume 12.67 Å³/atom. Energy +5.0 meV/atom.
By those neighbours, the Y polyhedra share edges with one another and form sheets; no two V share an anion; the Cu polyhedra share corners with one another and form isolated groups. All the bonds between cations and anions together form a three-dimensional network.

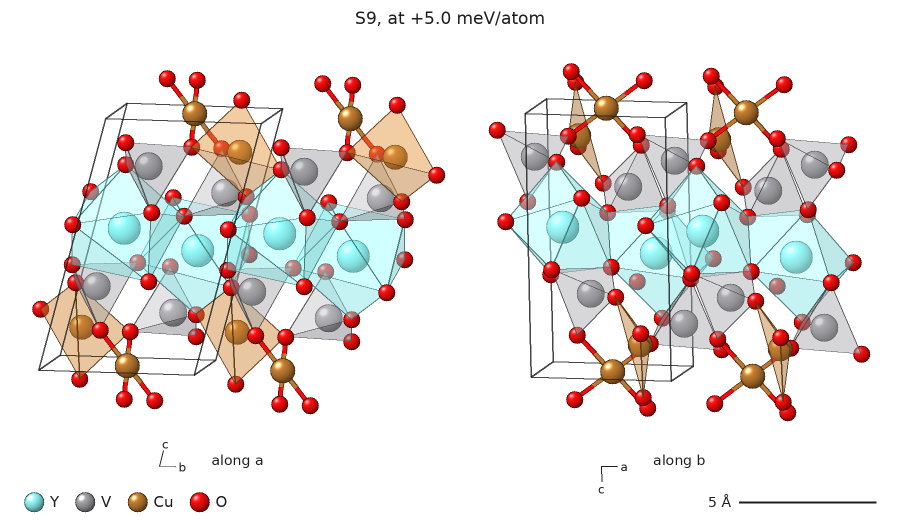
S9, at +5.0 meV/atom, seen along a (left) and along b (right), with its conventional cell outlined. Polyhedra are drawn round Y, V and Cu where four to nine neighbours enclose it.

S10, with 50 atoms in the cell that was calculated:
P1; a 6.542, b 9.783, c 10.309, α 67.1, β 85.1, γ 73.7
Y 0.174 0.604 0.053
Y 0.721 0.508 0.940
Y 0.665 0.105 0.061
Y 0.224 0.006 0.942
V 0.823 0.314 0.701
V 0.076 0.786 0.299
V 0.279 0.418 0.816
V 0.616 0.697 0.188
V 0.338 0.826 0.694
V 0.534 0.283 0.304
V 0.782 0.916 0.824
V 0.101 0.202 0.179
Cu 0.327 0.265 0.614
Cu 0.476 0.556 0.502
Cu 0.004 0.439 0.387
Cu 0.836 0.775 0.610
Cu 0.953 0.063 0.504
Cu 0.444 0.927 0.352
O 0.081 0.623 0.268
O 0.329 0.757 0.371
O 0.504 0.441 0.146
O 0.637 0.860 0.203
O 0.273 0.554 0.652
O 0.583 0.342 0.621
O 0.798 0.637 0.079
O 0.334 0.325 0.418
O 0.882 0.162 0.861
O 0.809 0.479 0.721
O 0.689 0.549 0.358
O 0.017 0.289 0.576
O 0.516 0.359 0.909
O 0.375 0.750 0.100
O 0.081 0.490 0.912
O 0.250 0.255 0.798
O 0.549 0.111 0.284
O 0.768 0.252 0.380
O 0.008 0.948 0.147
O 0.861 0.256 0.092
O 0.772 0.053 0.662
O 0.095 0.852 0.618
O 0.125 0.361 0.194
O 0.901 0.795 0.424
O 0.389 0.668 0.854
O 0.318 0.987 0.723
O 0.135 0.058 0.349
O 0.531 0.813 0.569
O 0.023 0.856 0.914
O 0.295 0.132 0.078
O 0.585 0.985 0.922
O 0.758 0.756 0.796
Y has 8 O at 2.29–2.43 Å; V has 4 O at 1.66–1.79 Å; Cu has 4 or 5 O at 1.88–2.12 Å.
Volume 11.66 Å³/atom. Energy +7.9 meV/atom.
By those neighbours, the Y polyhedra share edges with one another and form sheets; no two V share an anion; the Cu polyhedra share corners and edges with one another and form chains. All the bonds between cations and anions together form a three-dimensional network.

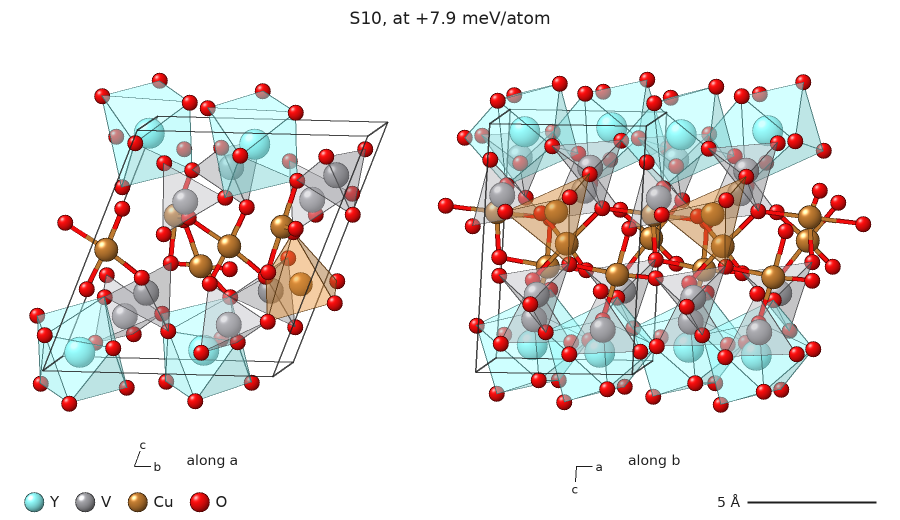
S10, at +7.9 meV/atom, seen along a (left) and along b (right), with its conventional cell outlined. Polyhedra are drawn round Y, V and Cu where four to nine neighbours enclose it.

S11, with 50 atoms in the cell that was calculated:
P1; a 6.596, b 9.667, c 9.943, α 89.6, β 72.5, γ 73.5
Y 0.709 0.069 0.053
Y 0.310 0.919 0.940
Y 0.200 0.573 0.058
Y 0.811 0.416 0.941
V 0.530 0.611 0.700
V 0.469 0.369 0.304
V 0.444 0.261 0.819
V 0.566 0.731 0.186
V 0.085 0.113 0.689
V 0.978 0.875 0.297
V 0.936 0.761 0.808
V 0.076 0.233 0.179
Cu 0.639 0.918 0.604
Cu 0.239 0.748 0.500
Cu 0.335 0.040 0.353
Cu 0.185 0.451 0.648
Cu 0.772 0.247 0.499
Cu 0.823 0.540 0.349
O 0.492 0.185 0.280
O 0.196 0.883 0.363
O 0.485 0.455 0.148
O 0.322 0.114 0.078
O 0.502 0.327 0.653
O 0.884 0.113 0.619
O 0.595 0.899 0.201
O 0.752 0.975 0.421
O 0.520 0.531 0.858
O 0.508 0.794 0.726
O 0.524 0.668 0.355
O 0.333 0.016 0.566
O 0.637 0.249 0.907
O 0.378 0.741 0.094
O 0.693 0.876 0.916
O 0.430 0.092 0.795
O 0.979 0.695 0.288
O 0.687 0.381 0.368
O 0.995 0.954 0.139
O 0.812 0.611 0.085
O 0.944 0.823 0.638
O 0.304 0.614 0.633
O 0.086 0.405 0.206
O 0.236 0.444 0.433
O 0.031 0.034 0.849
O 0.054 0.298 0.716
O 0.039 0.166 0.344
O 0.763 0.540 0.572
O 0.123 0.751 0.902
O 0.884 0.239 0.092
O 0.194 0.380 0.923
O 0.916 0.589 0.798
Y has 8 O at 2.27–2.43 Å; V has 4 O at 1.64–1.79 Å; Cu has 4 or 5 O at 1.89–2.13 Å.
Volume 11.56 Å³/atom. Energy +8.3 meV/atom.
By those neighbours, the Y polyhedra share edges with one another and form sheets; no two V share an anion; the Cu polyhedra share corners with one another and form sheets. All the bonds between cations and anions together form a three-dimensional network.

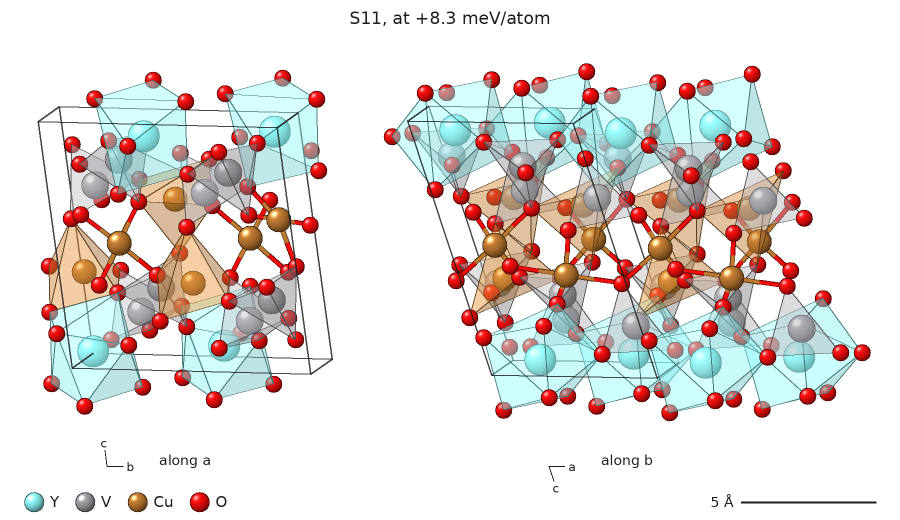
S11, at +8.3 meV/atom, seen along a (left) and along b (right), with its conventional cell outlined. Polyhedra are drawn round Y, V and Cu where four to nine neighbours enclose it.

S12, with 50 atoms in the cell that was calculated:
P-1; a 4.993, b 9.971, c 12.228, α 103.8, β 91.5, γ 101.1
Y 2i 0.469 0.958 0.137
Y 2i 0.995 0.933 0.635
V 2i 0.123 0.291 0.830
V 2i 0.069 0.200 0.102
V 2i 0.554 0.308 0.328
V 2i 0.582 0.177 0.600
Cu 2i 0.677 0.392 0.021
Cu 2i 0.204 0.506 0.241
Cu 2i 0.175 0.347 0.571
O 2i 0.596 0.640 0.781
O 2i 0.045 0.629 0.874
O 2i 0.963 0.637 0.278
O 2i 0.239 0.907 0.960
O 2i 0.710 0.808 0.997
O 2i 0.614 0.582 0.089
O 2i 0.223 0.137 0.776
O 2i 0.158 0.096 0.191
O 2i 0.824 0.269 0.898
O 2i 0.473 0.657 0.338
O 2i 0.313 0.844 0.721
O 2i 0.728 0.922 0.463
O 2i 0.173 0.792 0.491
O 2i 0.202 0.561 0.602
O 2i 0.702 0.717 0.579
O 2i 0.694 0.085 0.688
Y has 8 O at 2.28–2.49 Å; V has 4 O at 1.64–1.86 Å; Cu has 4 or 5 O at 1.89–2.06 Å.
Volume 11.57 Å³/atom. Energy +9.4 meV/atom.
By those neighbours, the Y polyhedra share edges with one another and form sheets; no two V share an anion; the Cu polyhedra share corners and edges with one another and form chains. All the bonds between cations and anions together form a three-dimensional network.

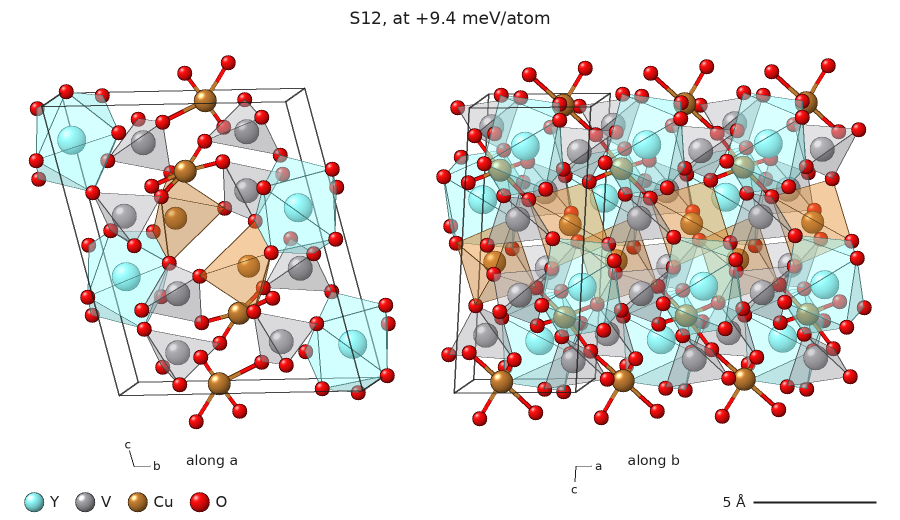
S12, at +9.4 meV/atom, seen along a (left) and along b (right), with its conventional cell outlined. Polyhedra are drawn round Y, V and Cu where four to nine neighbours enclose it.

S13, with 50 atoms in the cell that was calculated:
P1; a 6.571, b 9.725, c 9.903, α 89.7, β 73.3, γ 73.3
Y 0.139 0.637 0.057
Y 0.258 0.976 0.936
Y 0.641 0.134 0.056
Y 0.741 0.486 0.945
V 0.474 0.670 0.699
V 0.929 0.940 0.297
V 0.876 0.825 0.811
V 0.519 0.793 0.190
V 0.990 0.181 0.692
V 0.371 0.439 0.306
V 0.372 0.325 0.822
V 0.011 0.294 0.177
Cu 0.109 0.514 0.645
Cu 0.214 0.807 0.502
Cu 0.816 0.636 0.397
Cu 0.539 0.071 0.611
Cu 0.694 0.320 0.500
Cu 0.267 0.106 0.348
O 0.947 0.760 0.274
O 0.144 0.944 0.369
O 0.421 0.520 0.147
O 0.536 0.964 0.202
O 0.937 0.889 0.649
O 0.259 0.661 0.629
O 0.758 0.678 0.082
O 0.122 0.532 0.430
O 0.452 0.595 0.861
O 0.460 0.846 0.712
O 0.508 0.732 0.361
O 0.705 0.571 0.574
O 0.066 0.816 0.906
O 0.324 0.803 0.099
O 0.631 0.945 0.914
O 0.856 0.653 0.793
O 0.405 0.254 0.279
O 0.572 0.443 0.376
O 0.937 0.021 0.141
O 0.025 0.462 0.199
O 0.417 0.383 0.654
O 0.782 0.172 0.620
O 0.258 0.174 0.073
O 0.689 0.015 0.421
O 0.966 0.102 0.849
O 0.964 0.363 0.718
O 0.958 0.232 0.346
O 0.244 0.104 0.568
O 0.569 0.315 0.906
O 0.814 0.304 0.091
O 0.126 0.442 0.921
O 0.366 0.150 0.795
Y has 8 O at 2.28–2.44 Å; V has 4 O at 1.66–1.78 Å; Cu has 4 or 5 O at 1.86–2.14 Å.
Volume 11.57 Å³/atom. Energy +9.8 meV/atom.
By those neighbours, the Y polyhedra share edges with one another and form sheets; no two V share an anion; the Cu polyhedra share corners with one another and form sheets. All the bonds between cations and anions together form a three-dimensional network.

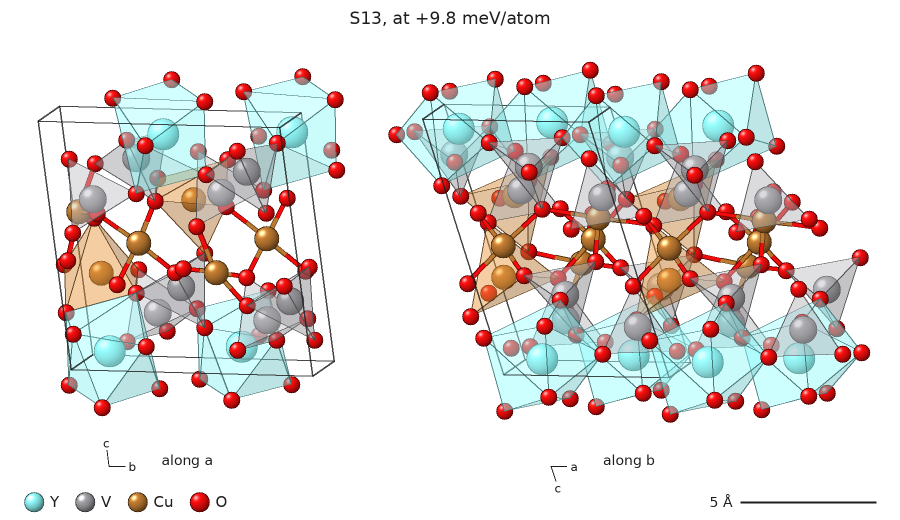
S13, at +9.8 meV/atom, seen along a (left) and along b (right), with its conventional cell outlined. Polyhedra are drawn round Y, V and Cu where four to nine neighbours enclose it.

S14, with 50 atoms in the cell that was calculated:
P-1; a 6.573, b 9.734, c 9.933, α 90.0, β 106.9, γ 108.4
Y 2i 0.448 0.673 0.446
Y 2i 0.061 0.830 0.560
V 2i 0.264 0.138 0.795
V 2i 0.170 0.368 0.191
V 2i 0.183 0.489 0.679
V 2i 0.316 0.013 0.304
Cu 2i 0.384 0.828 0.898
Cu 1a 0.000 0.000 0.000
Cu 2i 0.076 0.702 0.145
Cu 1e 0.500 0.500 0.000
O 2i 0.207 0.553 0.219
O 2i 0.962 0.866 0.138
O 2i 0.221 0.288 0.348
O 2i 0.068 0.635 0.425
O 2i 0.230 0.422 0.845
O 2i 0.630 0.631 0.881
O 2i 0.349 0.847 0.300
O 2i 0.504 0.767 0.078
O 2i 0.258 0.214 0.639
O 2i 0.257 0.959 0.780
O 2i 0.312 0.075 0.132
O 2i 0.084 0.730 0.935
O 2i 0.378 0.496 0.593
O 2i 0.129 0.005 0.401
O 2i 0.441 0.867 0.588
O 2i 0.176 0.658 0.705
Y has 8 O at 2.29–2.44 Å; V has 4 O at 1.66–1.81 Å; Cu has 4 or 5 O at 1.91–2.12 Å.
Volume 11.48 Å³/atom. Energy +10.3 meV/atom.
By those neighbours, the Y polyhedra share edges with one another and form sheets; no two V share an anion; the Cu polyhedra share corners with one another and form sheets. All the bonds between cations and anions together form a three-dimensional network.

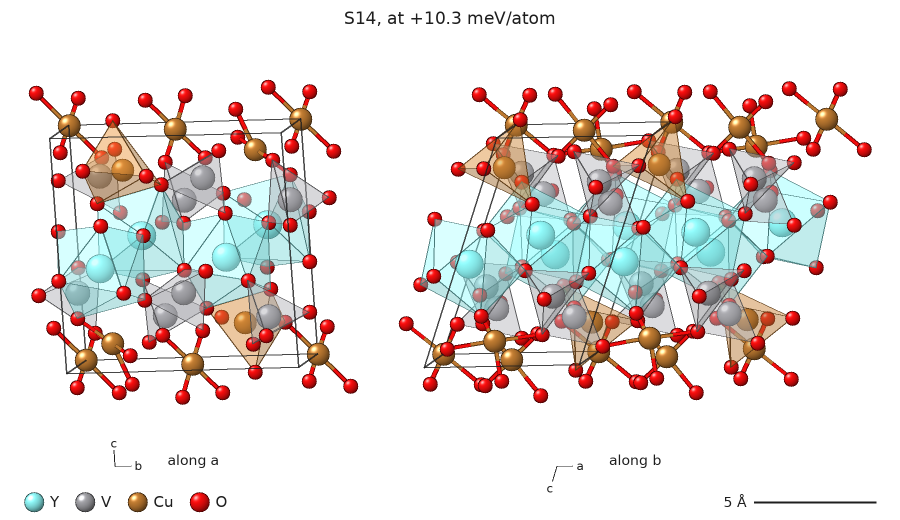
S14, at +10.3 meV/atom, seen along a (left) and along b (right), with its conventional cell outlined. Polyhedra are drawn round Y, V and Cu where four to nine neighbours enclose it.

S15, with 50 atoms in the cell that was calculated:
P-1; a 6.571, b 9.728, c 9.933, α 90.1, β 106.7, γ 107.8
Y 2i 0.192 0.420 0.443
Y 2i 0.700 0.926 0.447
V 2i 0.062 0.884 0.803
V 2i 0.926 0.237 0.692
V 2i 0.522 0.383 0.799
V 2i 0.440 0.736 0.685
Cu 2i 0.179 0.546 0.849
Cu 2i 0.779 0.750 0.000
Cu 2i 0.622 0.080 0.893
O 2i 0.955 0.299 0.213
O 2i 0.707 0.619 0.136
O 2i 0.981 0.040 0.355
O 2i 0.809 0.387 0.417
O 2i 0.927 0.173 0.860
O 2i 0.092 0.592 0.296
O 2i 0.244 0.544 0.072
O 2i 0.114 0.243 0.597
O 2i 0.503 0.798 0.232
O 2i 0.142 0.116 0.130
O 2i 0.485 0.533 0.355
O 2i 0.316 0.881 0.417
O 2i 0.491 0.675 0.854
O 2i 0.583 0.098 0.299
O 2i 0.692 0.005 0.073
O 2i 0.630 0.746 0.592
Y has 8 O at 2.28–2.43 Å; V has 4 O at 1.64–1.79 Å; Cu has 4 or 5 O at 1.90–2.13 Å.
Volume 11.52 Å³/atom. Energy +10.5 meV/atom.
By those neighbours, the Y polyhedra share edges with one another and form sheets; no two V share an anion; the Cu polyhedra share corners and edges with one another and form chains. All the bonds between cations and anions together form a three-dimensional network.

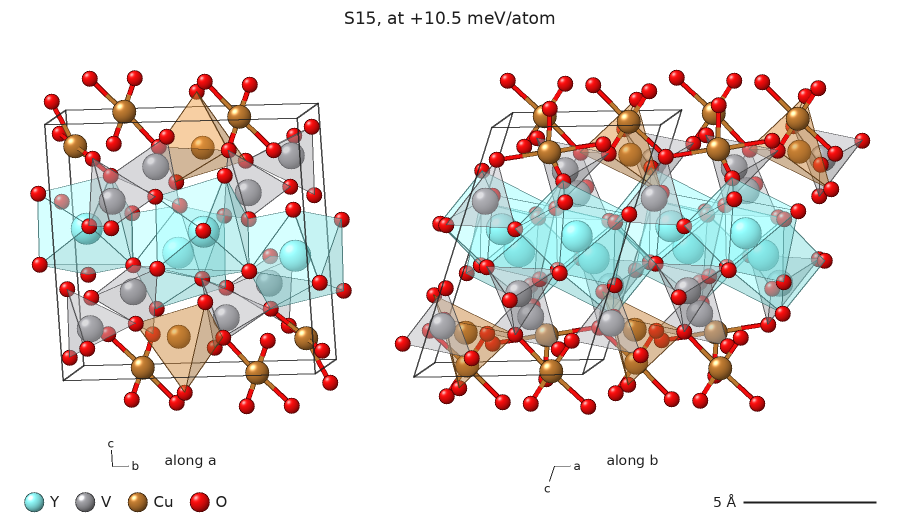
S15, at +10.5 meV/atom, seen along a (left) and along b (right), with its conventional cell outlined. Polyhedra are drawn round Y, V and Cu where four to nine neighbours enclose it.

S16, with 50 atoms in the cell that was calculated:
P1; a 5.083, b 9.915, c 12.117, α 102.8, β 91.3, γ 99.8
Y 0.735 0.951 0.387
Y 0.782 0.056 0.113
Y 0.236 0.939 0.884
Y 0.271 0.065 0.615
V 0.369 0.304 0.076
V 0.151 0.706 0.426
V 0.322 0.190 0.344
V 0.203 0.821 0.155
V 0.834 0.306 0.579
V 0.666 0.697 0.925
V 0.812 0.179 0.849
V 0.698 0.825 0.650
Cu 0.946 0.388 0.281
Cu 0.496 0.508 0.485
Cu 0.744 0.617 0.200
Cu 0.275 0.383 0.800
Cu 0.014 0.500 0.002
Cu 0.247 0.617 0.696
O 0.746 0.618 0.033
O 0.251 0.655 0.097
O 0.234 0.625 0.532
O 0.504 0.919 0.215
O 0.241 0.364 0.381
O 0.738 0.379 0.474
O 0.946 0.803 0.247
O 0.897 0.580 0.340
O 0.460 0.145 0.023
O 0.027 0.084 0.283
O 0.052 0.865 0.477
O 0.626 0.418 0.163
O 0.429 0.102 0.439
O 0.089 0.909 0.061
O 0.080 0.276 0.149
O 0.563 0.197 0.252
O 0.426 0.730 0.354
O 0.739 0.662 0.583
O 0.562 0.855 0.975
O 0.998 0.921 0.714
O 0.772 0.343 0.912
O 0.282 0.382 0.970
O 0.449 0.801 0.744
O 0.414 0.577 0.834
O 0.952 0.152 0.523
O 0.513 0.080 0.787
O 0.940 0.722 0.852
O 0.094 0.426 0.666
O 0.934 0.088 0.939
O 0.579 0.919 0.562
O 0.568 0.278 0.657
O 0.064 0.201 0.756
Y has 8 O at 2.30–2.43 Å; V has 4 O at 1.68–1.80 Å; Cu has 4 O at 1.88–2.24 Å.
Volume 11.71 Å³/atom. Energy +10.6 meV/atom.
By those neighbours, the Y polyhedra share edges with one another and form sheets; no two V share an anion; the Cu polyhedra share corners and edges with one another and form chains. All the bonds between cations and anions together form a three-dimensional network.

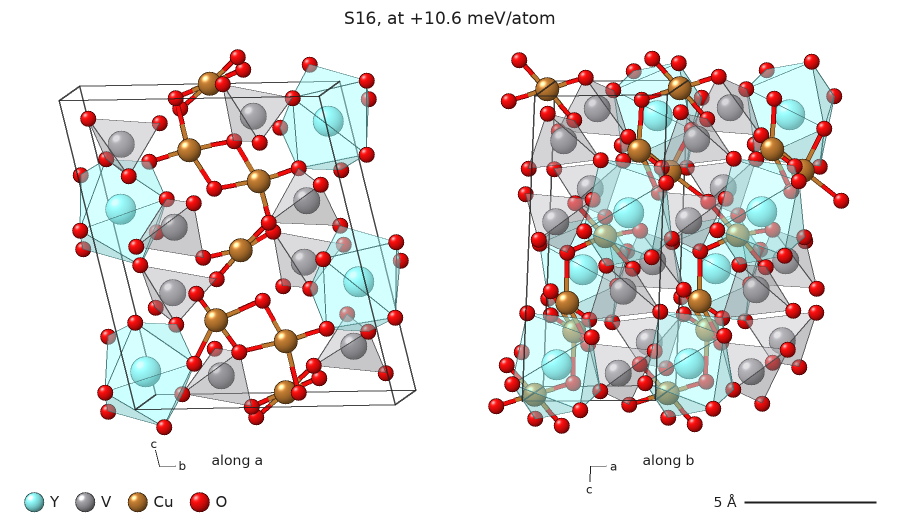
S16, at +10.6 meV/atom, seen along a (left) and along b (right), with its conventional cell outlined. Polyhedra are drawn round Y and V.

S17, with 50 atoms in the cell that was calculated:
P1; a 5.013, b 9.905, c 12.165, α 102.9, β 91.8, γ 100.2
Y 0.471 0.958 0.138
Y 0.532 0.046 0.861
Y 0.992 0.937 0.635
Y 0.010 0.069 0.367
V 0.126 0.297 0.826
V 0.882 0.707 0.172
V 0.062 0.195 0.096
V 0.936 0.803 0.902
V 0.573 0.311 0.334
V 0.452 0.696 0.674
V 0.563 0.180 0.601
V 0.422 0.825 0.401
Cu 0.687 0.394 0.021
Cu 0.221 0.506 0.244
Cu 0.324 0.608 0.981
Cu 0.025 0.387 0.546
Cu 0.786 0.493 0.767
Cu 0.834 0.649 0.433
O 0.580 0.639 0.786
O 0.040 0.630 0.877
O 0.967 0.631 0.280
O 0.241 0.908 0.961
O 0.976 0.370 0.128
O 0.462 0.377 0.227
O 0.714 0.810 0.001
O 0.621 0.583 0.090
O 0.217 0.139 0.775
O 0.760 0.089 0.036
O 0.783 0.863 0.227
O 0.390 0.420 0.911
O 0.161 0.102 0.190
O 0.841 0.902 0.809
O 0.830 0.273 0.898
O 0.297 0.192 0.002
O 0.180 0.730 0.105
O 0.480 0.658 0.342
O 0.320 0.848 0.722
O 0.726 0.924 0.465
O 0.530 0.343 0.668
O 0.042 0.371 0.719
O 0.174 0.796 0.491
O 0.207 0.571 0.600
O 0.690 0.156 0.277
O 0.254 0.082 0.538
O 0.712 0.717 0.583
O 0.829 0.438 0.419
O 0.687 0.086 0.688
O 0.309 0.917 0.311
O 0.303 0.282 0.413
O 0.804 0.206 0.505
Y has 8 O at 2.29–2.47 Å; V has 4 O at 1.66–1.84 Å; Cu has 4 or 5 O at 1.85–2.15 Å.
Volume 11.56 Å³/atom. Energy +10.8 meV/atom.
By those neighbours, the Y polyhedra share edges with one another and form sheets; no two V share an anion; the Cu polyhedra share corners and edges with one another and form sheets. All the bonds between cations and anions together form a three-dimensional network.

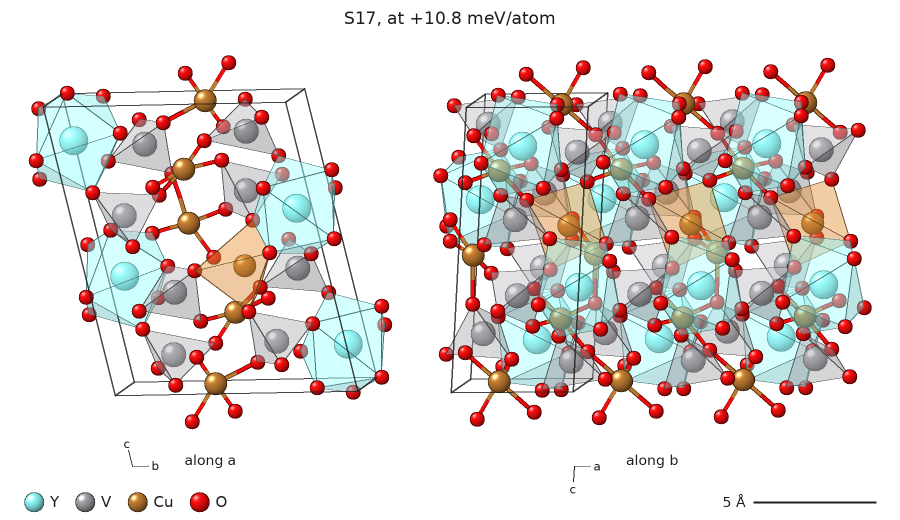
S17, at +10.8 meV/atom, seen along a (left) and along b (right), with its conventional cell outlined. Polyhedra are drawn round Y, V and Cu where four to nine neighbours enclose it.

S18, with 50 atoms in the cell that was calculated:
P-1; a 5.027, b 9.893, c 12.163, α 102.4, β 92.1, γ 99.7
Y 2i 0.473 0.955 0.139
Y 2i 0.986 0.935 0.634
V 2i 0.121 0.297 0.826
V 2i 0.059 0.193 0.093
V 2i 0.572 0.306 0.330
V 2i 0.561 0.177 0.600
Cu 2i 0.685 0.394 0.020
Cu 2i 0.227 0.506 0.236
Cu 2i 0.022 0.381 0.551
O 2i 0.532 0.624 0.776
O 2i 0.022 0.631 0.875
O 2i 0.963 0.625 0.280
O 2i 0.709 0.809 0.002
O 2i 0.789 0.861 0.227
O 2i 0.617 0.581 0.090
O 2i 0.757 0.088 0.035
O 2i 0.318 0.917 0.311
O 2i 0.836 0.898 0.811
O 2i 0.825 0.273 0.896
O 2i 0.474 0.659 0.335
O 2i 0.309 0.848 0.725
O 2i 0.743 0.920 0.462
O 2i 0.192 0.800 0.493
O 2i 0.166 0.574 0.584
O 2i 0.694 0.722 0.592
Y has 8 O at 2.29–2.44 Å; V has 4 O at 1.67–1.82 Å; Cu has 4 O at 1.87–2.07 Å.
Volume 11.62 Å³/atom. Energy +12.1 meV/atom.
By those neighbours, the Y polyhedra share edges with one another and form sheets; no two V share an anion; the Cu polyhedra share corners and edges with one another and form chains. All the bonds between cations and anions together form a three-dimensional network.

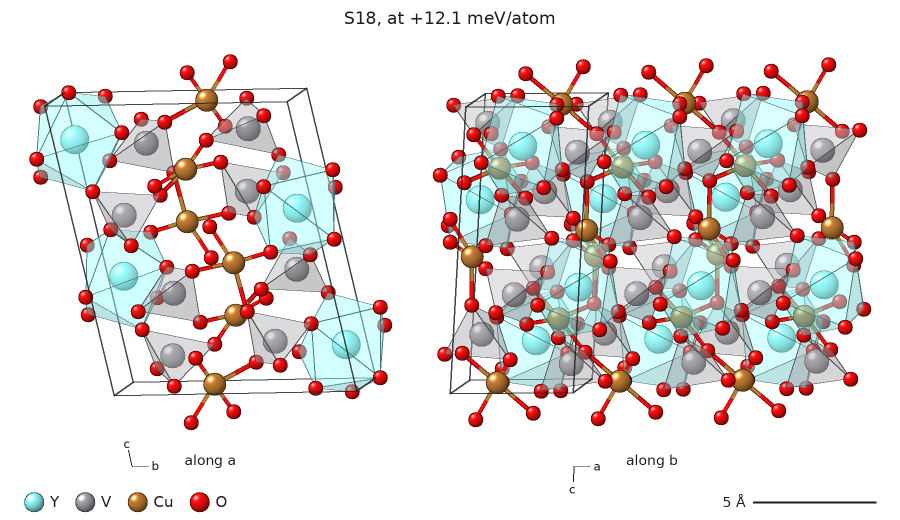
S18, at +12.1 meV/atom, seen along a (left) and along b (right), with its conventional cell outlined. Polyhedra are drawn round Y and V.

S19, with 50 atoms in the cell that was calculated:
P1; a 6.540, b 9.749, c 9.902, α 90.1, β 106.0, γ 107.6
Y 0.190 0.420 0.442
Y 0.813 0.581 0.557
Y 0.705 0.929 0.446
Y 0.306 0.081 0.554
V 0.064 0.886 0.803
V 0.941 0.116 0.198
V 0.927 0.239 0.692
V 0.084 0.772 0.314
V 0.525 0.385 0.801
V 0.475 0.615 0.199
V 0.443 0.740 0.685
V 0.571 0.269 0.314
Cu 0.183 0.550 0.849
Cu 0.772 0.763 0.004
Cu 0.919 0.509 0.119
Cu 0.623 0.082 0.895
Cu 0.222 0.252 0.003
Cu 0.386 0.925 0.109
O 0.969 0.295 0.217
O 0.696 0.618 0.129
O 0.991 0.039 0.358
O 0.819 0.393 0.418
O 0.931 0.177 0.861
O 0.305 0.388 0.871
O 0.099 0.599 0.302
O 0.222 0.541 0.076
O 0.022 0.963 0.645
O 0.044 0.703 0.786
O 0.072 0.828 0.143
O 0.766 0.458 0.927
O 0.122 0.247 0.601
O 0.889 0.761 0.404
O 0.196 0.617 0.583
O 0.913 0.411 0.706
O 0.501 0.795 0.232
O 0.138 0.109 0.124
O 0.491 0.540 0.356
O 0.325 0.888 0.420
O 0.490 0.681 0.857
O 0.859 0.889 0.871
O 0.591 0.100 0.296
O 0.692 0.002 0.073
O 0.517 0.469 0.648
O 0.501 0.205 0.771
O 0.498 0.329 0.152
O 0.309 0.995 0.926
O 0.635 0.749 0.593
O 0.379 0.259 0.409
O 0.688 0.122 0.583
O 0.419 0.906 0.700
Y has 8 O at 2.26–2.44 Å; V has 4 O at 1.66–1.79 Å; Cu has 4 or 5 O at 1.87–2.19 Å.
Volume 11.52 Å³/atom. Energy +13.0 meV/atom.
By those neighbours, the Y polyhedra share edges with one another and form sheets; no two V share an anion; the Cu polyhedra share corners and edges with one another and form sheets. All the bonds between cations and anions together form a three-dimensional network.

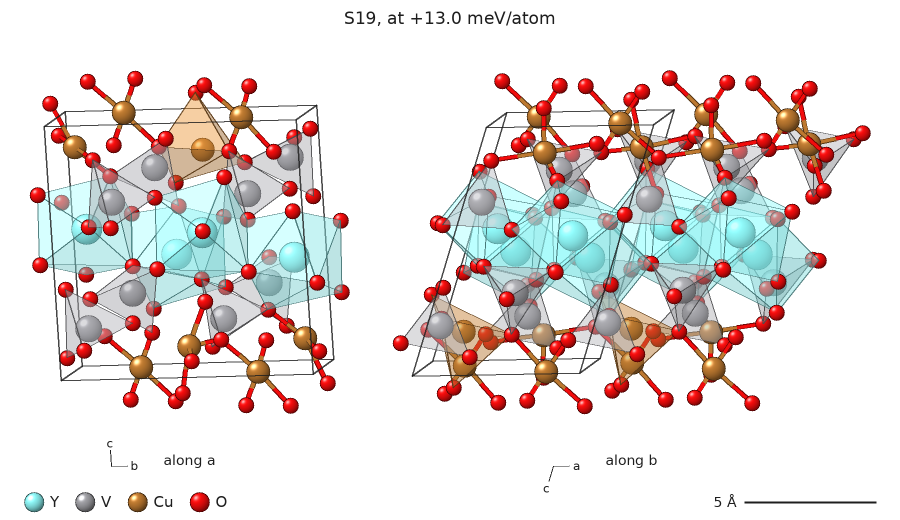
S19, at +13.0 meV/atom, seen along a (left) and along b (right), with its conventional cell outlined. Polyhedra are drawn round Y, V and Cu where four to nine neighbours enclose it.

S20, with 50 atoms in the cell that was calculated:
P1; a 5.151, b 6.539, c 18.760, α 85.5, β 87.6, γ 67.5
Y 0.611 0.544 0.721
Y 0.922 0.933 0.778
Y 0.098 0.072 0.218
Y 0.400 0.468 0.278
V 0.521 0.745 0.903
V 0.015 0.734 0.597
V 0.184 0.345 0.843
V 0.340 0.136 0.661
V 0.998 0.274 0.402
V 0.521 0.276 0.095
V 0.671 0.875 0.339
V 0.817 0.660 0.161
Cu 0.703 0.202 0.919
Cu 0.508 0.003 0.500
Cu 0.794 0.294 0.573
Cu 0.210 0.721 0.424
Cu 0.023 0.344 0.012
Cu 0.104 0.850 0.052
O 0.822 0.562 0.608
O 0.786 0.000 0.564
O 0.164 0.751 0.678
O 0.030 0.213 0.710
O 0.288 0.354 0.929
O 0.743 0.481 0.937
O 0.491 0.328 0.648
O 0.251 0.639 0.534
O 0.368 0.722 0.824
O 0.489 0.271 0.792
O 0.243 0.103 0.577
O 0.764 0.368 0.466
O 0.938 0.577 0.799
O 0.586 0.904 0.704
O 0.706 0.920 0.890
O 0.034 0.152 0.851
O 0.275 0.153 0.093
O 0.800 0.146 0.032
O 0.340 0.533 0.064
O 0.490 0.747 0.205
O 0.776 0.901 0.423
O 0.230 0.008 0.436
O 0.953 0.866 0.146
O 0.642 0.280 0.179
O 0.848 0.251 0.324
O 0.974 0.803 0.288
O 0.797 0.591 0.080
O 0.270 0.858 0.962
O 0.421 0.104 0.297
O 0.062 0.436 0.208
O 0.186 0.451 0.391
O 0.526 0.678 0.351
Y has 8 O at 2.29–2.57 Å; V has 4 O at 1.64–1.80 Å; Cu has 4 or 5 O at 1.87–2.17 Å.
Volume 11.64 Å³/atom. Energy +13.1 meV/atom.
By those neighbours, the Y polyhedra share edges with one another and form sheets; no two V share an anion; the Cu polyhedra share corners and edges with one another and form chains. All the bonds between cations and anions together form a three-dimensional network.

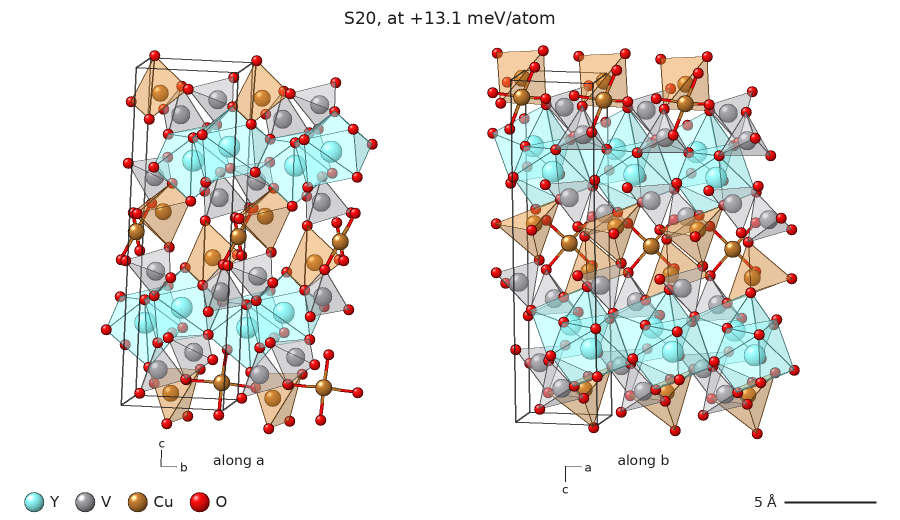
S20, at +13.1 meV/atom, seen along a (left) and along b (right), with its conventional cell outlined. Polyhedra are drawn round Y, V and Cu where four to nine neighbours enclose it.

S21, with 50 atoms in the cell that was calculated:
P1; a 5.682, b 6.190, c 18.233, α 91.1, β 96.7, γ 107.5
Y 0.690 0.766 0.275
Y 0.269 0.151 0.209
Y 0.713 0.798 0.772
Y 0.296 0.172 0.703
V 0.458 0.911 0.077
V 0.504 0.010 0.397
V 0.865 0.540 0.146
V 0.095 0.379 0.342
V 0.497 0.936 0.576
V 0.523 0.036 0.900
V 0.886 0.569 0.638
V 0.116 0.405 0.830
Cu 0.521 0.492 0.479
Cu 0.990 0.939 0.485
Cu 0.989 0.472 0.988
Cu 0.490 0.474 0.988
Cu 0.988 0.970 0.988
Cu 0.075 0.376 0.536
O 0.717 0.030 0.036
O 0.315 0.626 0.045
O 0.628 0.286 0.424
O 0.245 0.887 0.435
O 0.438 0.987 0.302
O 0.918 0.543 0.323
O 0.246 0.067 0.073
O 0.994 0.797 0.193
O 0.169 0.355 0.440
O 0.595 0.444 0.183
O 0.805 0.588 0.049
O 0.534 0.921 0.169
O 0.974 0.118 0.295
O 0.359 0.474 0.301
O 0.710 0.841 0.407
O 0.035 0.367 0.158
O 0.770 0.065 0.540
O 0.387 0.654 0.549
O 0.662 0.322 0.930
O 0.255 0.918 0.935
O 0.457 0.025 0.806
O 0.941 0.574 0.817
O 0.271 0.078 0.569
O 0.837 0.602 0.544
O 0.175 0.360 0.926
O 0.623 0.463 0.676
O 0.012 0.823 0.687
O 0.555 0.952 0.671
O 0.990 0.149 0.782
O 0.382 0.501 0.791
O 0.731 0.874 0.903
O 0.073 0.393 0.644
Y has 8 O at 2.26–2.58 Å; V has 4 O at 1.65–1.81 Å; Cu has 4 or 5 O at 1.88–2.23 Å; V–Cu contacts of 2.68 Å.
Volume 12.13 Å³/atom. Energy +13.2 meV/atom.

S22, with 50 atoms in the cell that was calculated:
P1; a 5.160, b 9.786, c 12.061, α 76.4, β 89.9, γ 80.1
Y 0.766 0.947 0.624
Y 0.736 0.069 0.896
Y 0.265 0.950 0.120
Y 0.234 0.062 0.396
V 0.186 0.316 0.933
V 0.345 0.701 0.587
V 0.178 0.187 0.663
V 0.307 0.835 0.855
V 0.673 0.310 0.431
V 0.851 0.702 0.079
V 0.675 0.196 0.161
V 0.799 0.828 0.357
Cu 0.595 0.359 0.695
Cu 0.996 0.509 0.521
Cu 0.746 0.616 0.810
Cu 0.087 0.348 0.197
Cu 0.430 0.533 0.084
Cu 0.252 0.618 0.312
O 0.066 0.730 0.656
O 0.814 0.641 0.965
O 0.447 0.863 0.532
O 0.000 0.926 0.795
O 0.249 0.355 0.607
O 0.749 0.381 0.545
O 0.553 0.804 0.759
O 0.580 0.575 0.677
O 0.057 0.161 0.982
O 0.461 0.295 0.848
O 0.290 0.673 0.930
O 0.960 0.435 0.850
O 0.069 0.100 0.567
O 0.420 0.928 0.946
O 0.470 0.087 0.725
O 0.925 0.212 0.751
O 0.547 0.696 0.142
O 0.262 0.625 0.477
O 0.931 0.871 0.040
O 0.503 0.920 0.288
O 0.741 0.369 0.118
O 0.257 0.385 0.050
O 0.051 0.803 0.264
O 0.099 0.578 0.172
O 0.553 0.153 0.482
O 0.955 0.287 0.351
O 0.758 0.663 0.424
O 0.447 0.432 0.347
O 0.562 0.112 0.065
O 0.914 0.922 0.445
O 0.968 0.091 0.221
O 0.427 0.209 0.255
Y has 8 O at 2.29–2.61 Å; V has 4 O at 1.64–1.79 Å; Cu has 4 or 5 O at 1.87–2.22 Å.
Volume 11.66 Å³/atom. Energy +13.6 meV/atom.

S23, with 50 atoms in the cell that was calculated:
P-1; a 7.181, b 9.344, c 9.532, α 100.8, β 91.0, γ 90.6
Y 2i 0.991 0.316 0.557
Y 2i 0.512 0.819 0.561
V 2i 0.993 0.440 0.186
V 2i 0.486 0.910 0.181
V 2i 0.502 0.544 0.309
V 2i 0.984 0.054 0.311
Cu 2i 0.883 0.872 0.005
Cu 2i 0.359 0.752 0.874
Cu 2i 0.658 0.605 0.019
O 2i 0.166 0.324 0.098
O 2i 0.305 0.848 0.072
O 2i 0.220 0.588 0.899
O 2i 0.316 0.187 0.880
O 2i 0.543 0.080 0.637
O 2i 0.020 0.569 0.636
O 2i 0.042 0.613 0.194
O 2i 0.326 0.618 0.412
O 2i 0.456 0.563 0.133
O 2i 0.992 0.886 0.341
O 2i 0.048 0.943 0.874
O 2i 0.803 0.146 0.403
O 2i 0.684 0.651 0.389
O 2i 0.512 0.092 0.180
O 2i 0.828 0.844 0.613
O 2i 0.469 0.640 0.694
Y has 8 O at 2.29–2.49 Å; V has 4 O at 1.64–1.78 Å; Cu has 4 O at 1.87–2.07 Å.
Volume 12.56 Å³/atom. Energy +13.7 meV/atom.

S24, with 50 atoms in the cell that was calculated:
P-1; a 5.327, b 6.444, c 18.818, α 85.5, β 83.1, γ 71.4
Y 2i 0.346 0.308 0.472
Y 2i 0.814 0.809 0.971
V 2i 0.192 0.515 0.652
V 2i 0.880 0.119 0.587
V 2i 0.904 0.985 0.160
V 2i 0.526 0.589 0.096
Cu 2i 0.425 0.949 0.678
Cu 2i 0.361 0.723 0.255
Cu 2i 0.102 0.430 0.184
O 2i 0.604 0.316 0.359
O 2i 0.614 0.742 0.315
O 2i 0.928 0.500 0.429
O 2i 0.805 0.957 0.458
O 2i 0.918 0.176 0.670
O 2i 0.282 0.078 0.398
O 2i 0.056 0.379 0.286
O 2i 0.631 0.086 0.217
O 2i 0.654 0.338 0.544
O 2i 0.904 0.846 0.844
O 2i 0.893 0.274 0.810
O 2i 0.134 0.018 0.929
O 2i 0.189 0.525 0.955
O 2i 0.629 0.599 0.178
O 2i 0.676 0.575 0.906
O 2i 0.434 0.840 0.050
Y has 7 or 8 O at 2.24–2.51 Å; V has 4 O at 1.66–1.77 Å; Cu has 4 O at 1.90–1.97 Å.
Volume 12.14 Å³/atom. Energy +13.8 meV/atom.

S25, with 50 atoms in the cell that was calculated:
P1; a 7.026, b 9.594, c 10.145, α 112.8, β 101.7, γ 95.2
Y 0.015 0.324 0.568
Y 0.518 0.834 0.578
Y 0.974 0.664 0.437
Y 0.463 0.155 0.435
V 0.367 0.819 0.189
V 0.878 0.323 0.185
V 0.132 0.673 0.827
V 0.614 0.176 0.835
V 0.903 0.989 0.301
V 0.423 0.501 0.324
V 0.574 0.486 0.700
V 0.073 0.996 0.700
Cu 0.247 0.253 0.010
Cu 0.679 0.776 0.909
Cu 0.983 0.504 0.005
Cu 0.015 0.998 0.016
Cu 0.488 0.006 0.015
Cu 0.505 0.505 0.017
O 0.543 0.719 0.137
O 0.648 0.215 0.114
O 0.373 0.780 0.906
O 0.437 0.284 0.899
O 0.561 0.111 0.648
O 0.078 0.605 0.641
O 0.382 0.999 0.174
O 0.763 0.107 0.399
O 0.818 0.939 0.104
O 0.431 0.341 0.347
O 0.657 0.533 0.888
O 0.168 0.041 0.894
O 0.277 0.613 0.419
O 0.124 0.115 0.380
O 0.418 0.891 0.379
O 0.893 0.502 0.176
O 0.852 0.876 0.628
O 0.719 0.377 0.604
O 0.931 0.389 0.372
O 0.340 0.461 0.132
O 0.351 0.368 0.621
O 0.215 0.882 0.604
O 0.095 0.497 0.839
O 0.593 0.996 0.844
O 0.843 0.286 0.908
O 0.956 0.782 0.884
O 0.059 0.218 0.123
O 0.139 0.710 0.110
O 0.061 0.155 0.673
O 0.576 0.664 0.694
O 0.643 0.624 0.404
O 0.921 0.840 0.341
Y has 8 O at 2.25–2.56 Å; V has 4 O at 1.65–1.82 Å; Cu has 4 or 5 O at 1.86–2.25 Å; V–Cu contacts of 2.68 Å.
Volume 12.12 Å³/atom. Energy +14.2 meV/atom.

The lowest state's formation energy from the elements is -2.342 eV per atom. It lies at +27.7 meV/atom against the lowest mixture of the competing phases that were tried. At 0 K in this potential, Y2V4Cu3O16 is unstable against decomposition into YVO4 and V2Cu3O8. In this potential, at 100, 200, 300, 450, 600 and 750 K Y2V4Cu3O16 is unstable, and would split into V2Cu3O8 and YVO4; at 900 K it is unstable, and would split into V2Cu2O7, V2Cu5O10 and YVO4.
